# Polymorphs under pressure: SbWS4F, polymorph S2

DFT here is VASP in r²SCAN+rVV10.

The nominal charges in SbWS4F are Sb +3, W +6, S -2 and F -1.

## The polymorphs of SbWS4F under pressure

Pressure favours the denser polymorph, since its free energy rises at a rate equal to its volume. All are counted from S2, which has the lowest free energy at 300 K among those calculated in DFT, though it need not have the lowest static energy. To first order, one that lies ΔF above it and differs in volume by ΔV overtakes it at P = −ΔF/ΔV, where one GPa times one Å³ is 6.2415 meV. The static energy ΔE gives a second estimate, without vibrations or the orderings' entropy.

No new runs are needed for this. A static energy is that of the polymorph's lowest state, as it was relaxed for the ranking in r²SCAN+rVV10, with no spin–orbit coupling, and a volume is the mean over its states by their shares at 300 K. The free energies are those of the polymorphs' ranking, which adds the learned potential's harmonic vibrations and the orderings' entropy to DFT's energies. A relaxation settles a volume only roughly, so a ΔV within a chosen 0.5%, here 0.108 Å³/atom, is taken to leave the crossing unresolved.

| polymorph | volume (Å³/atom) | ΔV (Å³/atom) | ΔF at 300 K (meV/atom) | static ΔE (meV/atom) | crossing at 300 K (GPa) | static crossing (GPa) |
| --- | --- | --- | --- | --- | --- | --- |
| S2 | 21.614 | 0.000 | 0.00 | 0.00 | — | — |
| S8 | 21.660 | +0.046 | +0.81 | +1.23 | unresolved | unresolved |
| S1 | 21.959 | +0.345 | +1.42 | +0.21 | none | none |
| S7 | 21.977 | +0.363 | +1.88 | +1.82 | none | none |
| S6 | 21.982 | +0.368 | +1.93 | +1.78 | none | none |
| S13 | 21.887 | +0.273 | +2.17 | +2.75 | none | none |
| S12 | 21.953 | +0.339 | +2.45 | +2.83 | none | none |
| S3 | 21.803 | +0.189 | +2.85 | +2.26 | none | none |
| S4 | 21.869 | +0.255 | +2.86 | +2.29 | none | none |
| S5 | 22.071 | +0.457 | +3.00 | +1.97 | none | none |
| S27 | 21.896 | +0.282 | +3.03 | +3.68 | none | none |
| S35 | 22.382 | +0.768 | +5.20 | +6.21 | none | none |
| S52 | 22.683 | +1.069 | +6.36 | +7.53 | none | none |

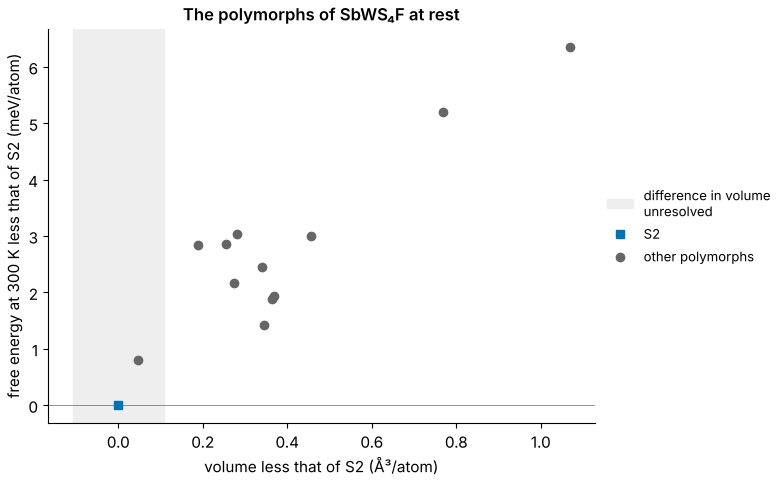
Each polymorph's free energy at 300 K against its static volume, both counted from those of S2. Pressure favours the points to the left.

First order neglects that two polymorphs may compress differently, so it holds only at a pressure that is small beside the bulk modulus. That of S2 is 22.3 GPa, and the order is followed to a fifth of it, 4.5 GPa. No polymorph that is more than 0.5% denser overtakes S2 at 300 K up to 4.5 GPa. Allowing for a volume that is up to 0.108 Å³/atom smaller than calculated, S8 might overtake S2 below 4.5 GPa.

### How far to trust it

The thermal terms are the learned potential's and harmonic, which is poor for a polymorph with soft modes, and nothing here measures their error. The volumes are static ones at rest, so thermal expansion is left out. Only polymorphs that were calculated in DFT are compared, so a denser one that is high at rest would be missed, and so would decomposition into other compounds.
